# Thermoelectric transport: Rb3Cu2SeBr3, polymorph S3

The bands are VASP's, in r²SCAN, with a Hubbard U where the polymorph has one.

The nominal charges in Rb3Cu2SeBr3 are Rb +1, Cu +1, Se -2 and Br -1.

## Thermoelectric transport in Rb3Cu2SeBr3 (S3)

The values are those of state S3, which stands for the polymorph. The bands, and any rates of scattering, are those of the calculation of the carriers.

### From the bands alone

The Seebeck coefficient S is the mean entropy that a carrier takes with it, over its charge. It depends on how the time between collisions changes with energy, and not on its size, so with few carriers, all of one kind, the bands nearly settle it. Rigid bands are filled to each doping. Two simple models show how much it hangs on the scattering: one time for all carriers, and a rate in proportion to the density of states, as sound waves give. σ/τ is the conductivity for each second of that one time. A mean S is tr(σS)/tr σ, in which each direction counts by its conductivity, so off-diagonal terms can put it outside the three entries shown. The second model's rate can turn the sign of S, which is that model's doing and no prediction. Where heat excites about as many carriers as the doping gives, electrons and holes cancel in S, which then hangs on the gap and on the ratio of their times.

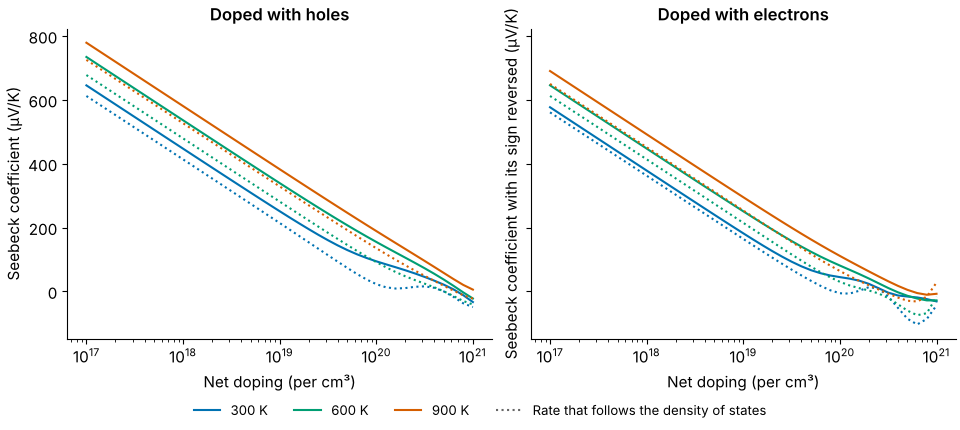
The Seebeck coefficient of Rb3Cu2SeBr3 (S3) from its bands alone, for grains side by side. Solid lines give every carrier the same time between collisions, and dotted ones a rate of scattering in proportion to the density of states.

With holes, BoltzTraP2's sums give the following, with S in μV/K:

| T (K) | Net doping per cm³ | Fermi level into the band (eV) | S xx | S yy | S zz | Mean S | Mean S in the second model | σ/τ (S/(m s)) |
| --- | --- | --- | --- | --- | --- | --- | --- | --- |
| 300 | 10¹⁷ | −0.142 | +637 | +685 | +675 | +645 | +612 | 3.12×10¹⁵ |
| 300 | 3×10¹⁷ | −0.114 | +542 | +591 | +580 | +551 | +517 | 9.36×10¹⁵ |
| 300 | 10¹⁸ | −0.082 | +438 | +487 | +476 | +447 | +414 | 3.11×10¹⁶ |
| 300 | 3×10¹⁸ | −0.053 | +344 | +394 | +380 | +353 | +319 | 9.30×10¹⁶ |
| 300 | 10¹⁹ | −0.018 | +241 | +294 | +271 | +251 | +214 | 3.05×10¹⁷ |
| 300 | 3×10¹⁹ | +0.020 | +152 | +213 | +164 | +164 | +118 | 8.68×10¹⁷ |
| 300 | 10²⁰ | +0.078 | +75 | +146 | +43 | +94 | +23 | 2.37×10¹⁸ |
| 300 | 3×10²⁰ | +0.154 | +32 | +71 | +57 | +48 | +16 | 5.03×10¹⁸ |
| 300 | 10²¹ | +0.309 | −65 | −13 | +55 | −34 | −49 | 6.15×10¹⁸ |
| 600 | 10¹⁷ | −0.338 | +715 | +787 | +743 | +734 | +678 | 2.24×10¹⁵ |
| 600 | 3×10¹⁷ | −0.281 | +620 | +692 | +649 | +640 | +583 | 6.72×10¹⁵ |
| 600 | 10¹⁸ | −0.218 | +517 | +589 | +545 | +536 | +479 | 2.24×10¹⁶ |
| 600 | 3×10¹⁸ | −0.161 | +422 | +494 | +450 | +442 | +385 | 6.68×10¹⁶ |
| 600 | 10¹⁹ | −0.097 | +319 | +391 | +348 | +339 | +281 | 2.20×10¹⁷ |
| 600 | 3×10¹⁹ | −0.035 | +227 | +298 | +256 | +248 | +188 | 6.33×10¹⁷ |
| 600 | 10²⁰ | +0.043 | +133 | +199 | +173 | +155 | +92 | 1.86×10¹⁸ |
| 600 | 3×10²⁰ | +0.137 | +55 | +106 | +169 | +76 | +27 | 4.20×10¹⁸ |
| 600 | 10²¹ | +0.306 | −37 | −11 | +150 | −22 | −41 | 5.57×10¹⁸ |
| 900 | 10¹⁷ | −0.560 | +760 | +818 | +898 | +779 | +725 | 1.63×10¹⁵ |
| 900 | 3×10¹⁷ | −0.475 | +665 | +723 | +803 | +684 | +631 | 4.90×10¹⁵ |
| 900 | 10¹⁸ | −0.381 | +561 | +619 | +700 | +581 | +527 | 1.63×10¹⁶ |
| 900 | 3×10¹⁸ | −0.296 | +467 | +525 | +606 | +486 | +432 | 4.88×10¹⁶ |
| 900 | 10¹⁹ | −0.201 | +363 | +421 | +504 | +383 | +329 | 1.61×10¹⁷ |
| 900 | 3×10¹⁹ | −0.112 | +270 | +326 | +417 | +289 | +235 | 4.70×10¹⁷ |
| 900 | 10²⁰ | −0.007 | +169 | +222 | +338 | +189 | +135 | 1.43×10¹⁸ |
| 900 | 3×10²⁰ | +0.109 | +82 | +124 | +300 | +100 | +52 | 3.37×10¹⁸ |
| 900 | 10²¹ | +0.299 | +7 | +4 | +257 | +5 | −23 | 5.18×10¹⁸ |

With four different tenths of the k-points left out of the fit, the mean S at 300 K and 10¹⁹ holes per cm³ is +251.7, +251.1, +251.2 and +251.0.

With electrons, BoltzTraP2's sums give the following, with S in μV/K:

| T (K) | Net doping per cm³ | Fermi level into the band (eV) | S xx | S yy | S zz | Mean S | Mean S in the second model | σ/τ (S/(m s)) |
| --- | --- | --- | --- | --- | --- | --- | --- | --- |
| 300 | 10¹⁷ | −0.122 | −579 | −568 | −1037 | −577 | −561 | 5.63×10¹⁵ |
| 300 | 3×10¹⁷ | −0.094 | −485 | −473 | −943 | −482 | −466 | 1.69×10¹⁶ |
| 300 | 10¹⁸ | −0.062 | −381 | −369 | −838 | −379 | −362 | 5.62×10¹⁶ |
| 300 | 3×10¹⁸ | −0.031 | −287 | −274 | −743 | −284 | −268 | 1.68×10¹⁷ |
| 300 | 10¹⁹ | +0.008 | −185 | −170 | −631 | −182 | −164 | 5.49×10¹⁷ |
| 300 | 3×10¹⁹ | +0.062 | −101 | −78 | −485 | −97 | −72 | 1.54×10¹⁸ |
| 300 | 10²⁰ | +0.167 | −52 | +6 | −178 | −45 | +6 | 3.83×10¹⁸ |
| 300 | 3×10²⁰ | +0.312 | +2 | −9 | +8 | +1 | +9 | 6.33×10¹⁸ |
| 300 | 10²¹ | +0.488 | +70 | −19 | +109 | +32 | +44 | 4.11×10¹⁸ |
| 600 | 10¹⁷ | −0.288 | −652 | −617 | −882 | −646 | −612 | 4.76×10¹⁵ |
| 600 | 3×10¹⁷ | −0.231 | −558 | −522 | −787 | −551 | −518 | 1.43×10¹⁶ |
| 600 | 10¹⁸ | −0.168 | −454 | −418 | −682 | −447 | −414 | 4.75×10¹⁶ |
| 600 | 3×10¹⁸ | −0.109 | −360 | −324 | −584 | −353 | −319 | 1.41×10¹⁷ |
| 600 | 10¹⁹ | −0.041 | −258 | −219 | −471 | −251 | −215 | 4.61×10¹⁷ |
| 600 | 3×10¹⁹ | +0.033 | −170 | −124 | −350 | −162 | −120 | 1.29×10¹⁸ |
| 600 | 10²⁰ | +0.145 | −88 | −30 | −179 | −81 | −30 | 3.36×10¹⁸ |
| 600 | 3×10²⁰ | +0.291 | −10 | −57 | −17 | −14 | +17 | 5.62×10¹⁸ |
| 600 | 10²¹ | +0.487 | +67 | −46 | +80 | +28 | +17 | 4.29×10¹⁸ |
| 900 | 10¹⁷ | −0.478 | −696 | −660 | −822 | −690 | −650 | 3.73×10¹⁵ |
| 900 | 3×10¹⁷ | −0.393 | −602 | −565 | −727 | −596 | −555 | 1.12×10¹⁶ |
| 900 | 10¹⁸ | −0.299 | −498 | −461 | −623 | −492 | −452 | 3.72×10¹⁶ |
| 900 | 3×10¹⁸ | −0.213 | −404 | −367 | −527 | −398 | −357 | 1.11×10¹⁷ |
| 900 | 10¹⁹ | −0.115 | −301 | −264 | −419 | −295 | −253 | 3.61×10¹⁷ |
| 900 | 3×10¹⁹ | −0.018 | −209 | −172 | −314 | −204 | −160 | 1.02×10¹⁸ |
| 900 | 10²⁰ | +0.110 | −114 | −86 | −180 | −111 | −64 | 2.72×10¹⁸ |
| 900 | 3×10²⁰ | +0.262 | −29 | −85 | −45 | −35 | +4 | 4.81×10¹⁸ |
| 900 | 10²¹ | +0.484 | +41 | −72 | +43 | +8 | −28 | 4.58×10¹⁸ |

With four different tenths of the k-points left out of the fit, the mean S at 300 K and 10¹⁹ electrons per cm³ is −181.8, −181.8, −181.9 and −181.7.

### Limits

The error bar on a Seebeck coefficient from the bands alone is its largest change when a tenth of the k-points is left out of the fit. That covers the sampling alone, and not the functional or the model. Along [0 0 1] the holes' mass is over 3, so their motion that way would be by hopping, and band transport's values along it aren't to be believed. Along [0 0 1] the electrons' mass is over 3, so their motion that way would be by hopping, and band transport's values along it aren't to be believed. Spin–orbit coupling is left out of S3, though heavy elements make up much of a band edge in the run that relaxed the cell, so that side's mass is uncertain. No power factor is given. It would need the static permittivity and the elastic constants of this cell from DFT. The bands are taken as rigid, and as they are at 0 K. Whether the crystal can be doped so far, or survives these temperatures, isn't decided here.
